# Thermoelectric transport: KV12Ag2Au9O36, polymorph S420

The bands are VASP's, in r²SCAN, with a Hubbard U where the polymorph has one.

The nominal charges in KV12Ag2Au9O36 are K +1, V +5, Ag +1, Au +1 and O -2.

## Thermoelectric transport in KV12Ag2Au9O36 (S420)

The values are those of state S420, which stands for the polymorph. The bands, and any rates of scattering, are those of the calculation of the carriers.

### From the bands alone

The Seebeck coefficient S is the mean entropy that a carrier takes with it, over its charge. It depends on how the time between collisions changes with energy, and not on its size, so with few carriers, all of one kind, the bands nearly settle it. Rigid bands are filled to each doping. Two simple models show how much it hangs on the scattering: one time for all carriers, and a rate in proportion to the density of states, as sound waves give. σ/τ is the conductivity for each second of that one time. A mean S is tr(σS)/tr σ, in which each direction counts by its conductivity, so off-diagonal terms can put it outside the three entries shown. The second model's rate can turn the sign of S, which is that model's doing and no prediction. Where heat excites about as many carriers as the doping gives, electrons and holes cancel in S, which then hangs on the gap and on the ratio of their times.

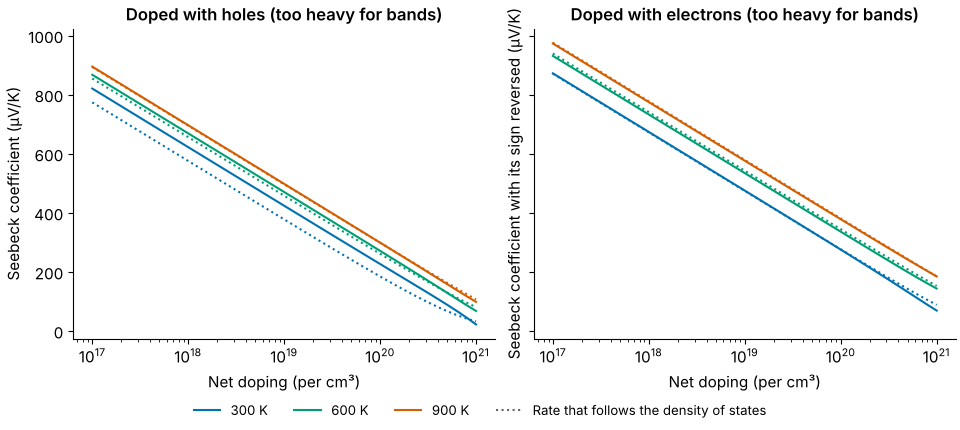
The Seebeck coefficient of KV12Ag2Au9O36 (S420) from its bands alone, for grains side by side. Solid lines give every carrier the same time between collisions, and dotted ones a rate of scattering in proportion to the density of states. Where the carriers are too heavy for bands, the values are only formal.

With holes, which are too heavy for band transport, so that these are formal values, BoltzTraP2's sums give the following, with S in μV/K:

| T (K) | Net doping per cm³ | Fermi level into the band (eV) | S xx | S yy | S zz | Mean S | Mean S in the second model | σ/τ (S/(m s)) |
| --- | --- | --- | --- | --- | --- | --- | --- | --- |
| 300 | 10¹⁷ | −0.197 | +837 | +815 | +808 | +821 | +774 | 7.84×10¹⁴ |
| 300 | 3×10¹⁷ | −0.169 | +742 | +721 | +713 | +726 | +679 | 2.35×10¹⁵ |
| 300 | 10¹⁸ | −0.138 | +638 | +617 | +609 | +622 | +576 | 7.83×10¹⁵ |
| 300 | 3×10¹⁸ | −0.109 | +544 | +522 | +515 | +528 | +481 | 2.35×10¹⁶ |
| 300 | 10¹⁹ | −0.078 | +440 | +418 | +411 | +424 | +378 | 7.77×10¹⁶ |
| 300 | 3×10¹⁹ | −0.049 | +346 | +324 | +317 | +330 | +284 | 2.30×10¹⁷ |
| 300 | 10²⁰ | −0.015 | +243 | +221 | +214 | +227 | +185 | 7.24×10¹⁷ |
| 300 | 3×10²⁰ | +0.020 | +149 | +126 | +120 | +133 | +101 | 1.87×10¹⁸ |
| 300 | 10²¹ | +0.075 | +30 | +15 | +13 | +22 | +32 | 3.71×10¹⁸ |
| 600 | 10¹⁷ | −0.448 | +869 | +864 | +869 | +867 | +855 | 4.38×10¹⁴ |
| 600 | 3×10¹⁷ | −0.391 | +775 | +769 | +775 | +773 | +760 | 1.31×10¹⁵ |
| 600 | 10¹⁸ | −0.328 | +671 | +665 | +671 | +669 | +656 | 4.38×10¹⁵ |
| 600 | 3×10¹⁸ | −0.272 | +576 | +570 | +576 | +574 | +562 | 1.31×10¹⁶ |
| 600 | 10¹⁹ | −0.209 | +472 | +467 | +472 | +471 | +458 | 4.36×10¹⁶ |
| 600 | 3×10¹⁹ | −0.152 | +377 | +372 | +378 | +376 | +364 | 1.29×10¹⁷ |
| 600 | 10²⁰ | −0.087 | +272 | +267 | +274 | +271 | +261 | 4.17×10¹⁷ |
| 600 | 3×10²⁰ | −0.023 | +173 | +171 | +181 | +175 | +170 | 1.13×10¹⁸ |
| 600 | 10²¹ | +0.066 | +52 | +66 | +93 | +68 | +81 | 2.63×10¹⁸ |
| 900 | 10¹⁷ | −0.708 | +887 | +892 | +911 | +895 | +894 | 3.10×10¹⁴ |
| 900 | 3×10¹⁷ | −0.623 | +792 | +798 | +817 | +800 | +799 | 9.30×10¹⁴ |
| 900 | 10¹⁸ | −0.530 | +688 | +694 | +713 | +697 | +695 | 3.10×10¹⁵ |
| 900 | 3×10¹⁸ | −0.444 | +594 | +599 | +618 | +602 | +600 | 9.29×10¹⁵ |
| 900 | 10¹⁹ | −0.351 | +490 | +496 | +514 | +498 | +497 | 3.09×10¹⁶ |
| 900 | 3×10¹⁹ | −0.265 | +395 | +401 | +420 | +403 | +402 | 9.20×10¹⁶ |
| 900 | 10²⁰ | −0.169 | +290 | +297 | +317 | +299 | +299 | 2.99×10¹⁷ |
| 900 | 3×10²⁰ | −0.076 | +192 | +201 | +224 | +203 | +206 | 8.33×10¹⁷ |
| 900 | 10²¹ | +0.046 | +76 | +96 | +130 | +98 | +107 | 2.15×10¹⁸ |

With four different tenths of the k-points left out of the fit, the mean S at 300 K and 10¹⁹ holes per cm³ is +422.3, +423.4, +423.2 and +422.6.

With electrons, which are too heavy for band transport, so that these are formal values, BoltzTraP2's sums give the following, with S in μV/K:

| T (K) | Net doping per cm³ | Fermi level into the band (eV) | S xx | S yy | S zz | Mean S | Mean S in the second model | σ/τ (S/(m s)) |
| --- | --- | --- | --- | --- | --- | --- | --- | --- |
| 300 | 10¹⁷ | −0.228 | −898 | −864 | −875 | −872 | −871 | 2.59×10¹⁴ |
| 300 | 3×10¹⁷ | −0.200 | −803 | −769 | −780 | −778 | −776 | 7.78×10¹⁴ |
| 300 | 10¹⁸ | −0.169 | −699 | −665 | −676 | −674 | −672 | 2.59×10¹⁵ |
| 300 | 3×10¹⁸ | −0.140 | −605 | −571 | −581 | −579 | −578 | 7.77×10¹⁵ |
| 300 | 10¹⁹ | −0.109 | −501 | −467 | −477 | −475 | −474 | 2.58×10¹⁶ |
| 300 | 3×10¹⁹ | −0.080 | −406 | −372 | −382 | −380 | −380 | 7.67×10¹⁶ |
| 300 | 10²⁰ | −0.048 | −302 | −267 | −277 | −276 | −277 | 2.48×10¹⁷ |
| 300 | 3×10²⁰ | −0.016 | −207 | −170 | −179 | −178 | −184 | 6.77×10¹⁷ |
| 300 | 10²¹ | +0.028 | −107 | −63 | −64 | −69 | −88 | 1.59×10¹⁸ |
| 600 | 10¹⁷ | −0.494 | −949 | −926 | −931 | −931 | −939 | 1.47×10¹⁴ |
| 600 | 3×10¹⁷ | −0.437 | −855 | −832 | −837 | −837 | −845 | 4.41×10¹⁴ |
| 600 | 10¹⁸ | −0.375 | −751 | −728 | −733 | −733 | −741 | 1.47×10¹⁵ |
| 600 | 3×10¹⁸ | −0.318 | −656 | −633 | −638 | −638 | −646 | 4.41×10¹⁵ |
| 600 | 10¹⁹ | −0.256 | −552 | −530 | −535 | −534 | −543 | 1.47×10¹⁶ |
| 600 | 3×10¹⁹ | −0.199 | −458 | −435 | −440 | −440 | −448 | 4.38×10¹⁶ |
| 600 | 10²⁰ | −0.135 | −354 | −332 | −336 | −336 | −345 | 1.43×10¹⁷ |
| 600 | 3×10²⁰ | −0.075 | −259 | −238 | −242 | −242 | −251 | 4.08×10¹⁷ |
| 600 | 10²¹ | +0.001 | −155 | −141 | −144 | −144 | −153 | 1.15×10¹⁸ |
| 900 | 10¹⁷ | −0.773 | −973 | −975 | −974 | −973 | −976 | 1.10×10¹⁴ |
| 900 | 3×10¹⁷ | −0.688 | −879 | −880 | −879 | −879 | −881 | 3.30×10¹⁴ |
| 900 | 10¹⁸ | −0.594 | −775 | −777 | −776 | −775 | −778 | 1.10×10¹⁵ |
| 900 | 3×10¹⁸ | −0.509 | −680 | −682 | −681 | −680 | −683 | 3.30×10¹⁵ |
| 900 | 10¹⁹ | −0.416 | −576 | −578 | −577 | −576 | −579 | 1.10×10¹⁶ |
| 900 | 3×10¹⁹ | −0.330 | −482 | −484 | −483 | −482 | −484 | 3.28×10¹⁶ |
| 900 | 10²⁰ | −0.235 | −378 | −380 | −379 | −378 | −381 | 1.08×10¹⁷ |
| 900 | 3×10²⁰ | −0.146 | −282 | −287 | −286 | −285 | −287 | 3.15×10¹⁷ |
| 900 | 10²¹ | −0.040 | −176 | −190 | −186 | −185 | −185 | 9.49×10¹⁷ |

With four different tenths of the k-points left out of the fit, the mean S at 300 K and 10¹⁹ electrons per cm³ is −475.7, −474.3, −474.4 and −474.8.

### Limits

The error bar on a Seebeck coefficient from the bands alone is its largest change when a tenth of the k-points is left out of the fit. That covers the sampling alone, and not the functional or the model. Spin–orbit coupling is left out of S420, though heavy elements make up much of a band edge in the run that relaxed the cell, so that side's mass is uncertain. No power factor is given for holes. The holes' conductivity mass is over 3 electron masses, so they would go only about an atomic spacing between collisions, and band transport doesn't describe them. No power factor is given for electrons. The electrons' conductivity mass is over 3 electron masses, so they would go only about an atomic spacing between collisions, and band transport doesn't describe them. The holes are so heavy that they may hop, and the Seebeck coefficient of a band then doesn't apply. The electrons are so heavy that they may hop, and the Seebeck coefficient of a band then doesn't apply. The bands are taken as rigid, and as they are at 0 K. Whether the crystal can be doped so far, or survives these temperatures, isn't decided here.
